# Piezoelectricity, polarisation and second harmonics: Ra2HoIn2I13, polymorph S1

The nominal charges in Ra2HoIn2I13 are Ra +2, Ho +3, In +3 and I -1.

## Strained cells

The point group m has no inversion centre, so a strain can polarise the crystal. The relaxed cell was strained in each of the six ways, in both senses, with the atoms held at their fractional places. Each cell gave its polarisation as a Berry phase, its stress and its forces, in r²SCAN+rVV10 in our DFT code, on a mesh of 3×3×2 k-points. Shears are engineering strains, and a positive stress is a tension. The phases are along the cell's three vectors, in cycles, and only their changes mean anything. For each cell our DFT code printed the axis, the mesh, and the electronic, ionic and total phases, and returned the stress in GPa, as xx, yy, zz, yz, xz and xy, and the forces in eV/Å:

```
strain xx +1%
b1 3×3×2 -0.54447788 272.98515069 272.44067281
b2 3×3×2 0.86888230 261.50477757 262.37365987
b3 3×3×2 0.15598011 313.65704714 313.81302725
stress 0.4195 0.1750 0.1459 0.0150 0.0204 0.0031
In1 -0.05679 0.03569 -0.03649
In2 -0.02405 -0.04634 -0.06675
In3 0.00894 0.02381 -0.01697
In4 -0.03424 -0.05784 -0.04603
I1 0.12322 0.04248 0.01646
I2 0.02747 0.03121 0.01166
I3 -0.00730 -0.02206 0.00366
I4 0.02776 -0.00540 -0.01771
I5 -0.02457 0.00472 0.01075
I6 -0.00938 0.01915 -0.01328
I7 0.02269 -0.02029 -0.01008
I8 -0.06484 -0.02079 -0.03514
I9 -0.01529 0.00672 -0.01442
I10 -0.11618 0.03214 -0.01248
I11 0.05655 -0.00913 0.03762
I12 0.05517 -0.04928 0.03891
I13 -0.07646 0.02742 0.02149
I14 0.11858 0.02890 0.03568
I15 0.04701 0.02774 0.00734
I16 -0.04206 -0.04217 -0.00298
I17 0.04452 -0.00257 -0.02197
I18 -0.03986 -0.00111 0.00654
I19 0.00273 0.03731 -0.00553
I20 0.02014 -0.01619 -0.00598
I21 -0.06065 -0.03651 -0.01460
I22 -0.01342 0.00269 -0.02555
I23 -0.08409 0.03585 0.00093
I24 0.01183 -0.02102 0.05103
I25 0.09701 -0.04371 0.06125
I26 -0.06174 0.02059 0.01968
Ho1 0.03015 -0.01001 0.01159
Ho2 0.01607 0.00243 0.01241
Ra1 0.00579 0.00181 -0.00716
Ra2 0.00882 0.00997 0.01184
Ra3 -0.00801 0.00766 -0.01216
Ra4 0.01451 0.00611 0.00647

strain xx -1%
b1 3×3×2 -0.54720707 272.98515069 272.43794361
b2 3×3×2 0.86520037 261.50477757 262.36997794
b3 3×3×2 0.15222654 313.65704714 313.80927368
stress -0.4479 -0.1839 -0.1538 -0.0158 -0.0238 -0.0024
In1 0.06195 -0.03846 0.04121
In2 0.02817 0.04982 0.07252
In3 -0.01143 -0.02438 0.01954
In4 0.04002 0.06364 0.05084
I1 -0.13076 -0.04630 -0.01755
I2 -0.02617 -0.02976 -0.01184
I3 0.00672 0.02231 -0.00437
I4 -0.02923 0.00405 0.01941
I5 0.02621 -0.00488 -0.00942
I6 0.01314 -0.01997 0.01170
I7 -0.02654 0.02097 0.01198
I8 0.06746 0.01988 0.03356
I9 0.01634 -0.00804 0.01420
I10 0.12755 -0.03569 0.01586
I11 -0.06266 0.01135 -0.04076
I12 -0.05551 0.05263 -0.04037
I13 0.07984 -0.02800 -0.02376
I14 -0.12550 -0.03163 -0.03862
I15 -0.04834 -0.02981 -0.00863
I16 0.04187 0.04221 0.00467
I17 -0.04804 0.00051 0.02263
I18 0.04352 0.00303 -0.00460
I19 0.00031 -0.03930 0.00387
I20 -0.02237 0.01646 0.00761
I21 0.06271 0.03785 0.01471
I22 0.01355 -0.00346 0.02564
I23 0.08865 -0.03875 0.00057
I24 -0.01347 0.02200 -0.05558
I25 -0.10327 0.04711 -0.06619
I26 0.06318 -0.02122 -0.02176
Ho1 -0.03711 0.01020 -0.01393
Ho2 -0.01662 0.00140 -0.01450
Ra1 -0.00531 0.00027 0.00686
Ra2 -0.01045 -0.01089 -0.01277
Ra3 0.00766 -0.00688 0.01538
Ra4 -0.01607 -0.00825 -0.00810

strain yy +1%
b1 3×3×2 -0.54622136 272.98515069 272.43892933
b2 3×3×2 0.86574321 261.50477757 262.37052079
b3 3×3×2 0.15371668 313.65704714 313.81076383
stress 0.1754 0.4602 0.1428 -0.0294 0.0040 0.0387
In1 0.03295 0.00152 0.06007
In2 0.01360 0.08811 -0.06066
In3 -0.05288 -0.01539 0.04045
In4 -0.01023 0.04533 -0.08131
I1 0.04971 0.02357 0.00564
I2 0.04851 0.10920 -0.00986
I3 -0.02503 -0.09183 0.00686
I4 0.01677 -0.03260 -0.01875
I5 -0.01413 0.03363 0.00350
I6 0.00832 0.08898 -0.05592
I7 -0.00544 -0.16070 0.03130
I8 -0.03337 -0.02721 -0.03543
I9 -0.00072 0.01114 -0.01544
I10 -0.02550 0.04051 0.00714
I11 0.00525 0.00852 0.03101
I12 0.03955 -0.03304 0.04392
I13 -0.01692 0.03794 -0.00114
I14 0.02925 0.00638 0.00954
I15 0.04157 0.05253 0.00325
I16 -0.05042 -0.08937 0.00493
I17 0.00921 -0.02006 -0.01463
I18 -0.01209 0.01871 0.00758
I19 0.04337 0.12509 -0.03725
I20 0.01382 -0.13018 0.05048
I21 -0.06535 -0.07791 -0.02840
I22 -0.01031 0.00340 -0.00429
I23 -0.04542 0.05951 -0.00639
I24 0.01700 -0.03482 0.01742
I25 0.01741 -0.00414 0.02083
I26 -0.03883 0.03362 0.00085
Ho1 -0.00860 -0.02966 0.01307
Ho2 0.02943 -0.00451 0.01223
Ra1 0.00185 -0.01551 0.00310
Ra2 -0.00756 -0.00410 -0.00854
Ra3 0.00239 -0.00946 0.01592
Ra4 0.00284 -0.00722 -0.01105

strain yy -1%
b1 3×3×2 -0.54546209 272.98515069 272.43968859
b2 3×3×2 0.86838353 261.50477757 262.37316110
b3 3×3×2 0.15445381 313.65704714 313.81150095
stress -0.1835 -0.4941 -0.1508 0.0344 -0.0047 -0.0438
In1 -0.03754 -0.00037 -0.06549
In2 -0.01391 -0.10441 0.06636
In3 0.05673 0.02300 -0.04427
In4 0.01293 -0.05518 0.08789
I1 -0.05204 -0.02238 -0.00486
I2 -0.05287 -0.11607 0.01270
I3 0.02915 0.10041 -0.00832
I4 -0.01665 0.03671 0.01925
I5 0.01419 -0.03832 -0.00066
I6 -0.00860 -0.09303 0.05784
I7 0.00667 0.17671 -0.03566
I8 0.03521 0.02552 0.03456
I9 0.00037 -0.01172 0.01512
I10 0.02655 -0.04309 -0.00750
I11 -0.00453 -0.00881 -0.03297
I12 -0.04050 0.03247 -0.04621
I13 0.01500 -0.03947 0.00210
I14 -0.03026 -0.00500 -0.00929
I15 -0.04485 -0.05595 -0.00378
I16 0.05347 0.09206 -0.00391
I17 -0.00884 0.02313 0.01589
I18 0.01265 -0.02018 -0.00564
I19 -0.04806 -0.13455 0.04119
I20 -0.01399 0.14094 -0.05642
I21 0.07119 0.08119 0.02984
I22 0.01095 -0.00306 0.00380
I23 0.04859 -0.06372 0.00772
I24 -0.01784 0.03617 -0.01832
I25 -0.01723 0.00153 -0.02111
I26 0.03873 -0.03440 0.00027
Ho1 0.00677 0.02951 -0.01568
Ho2 -0.03206 0.00766 -0.01506
Ra1 -0.00112 0.01938 -0.00353
Ra2 0.00835 0.00477 0.01048
Ra3 -0.00407 0.01356 -0.01719
Ra4 -0.00254 0.00495 0.01090

strain zz +1%
b1 3×3×2 -0.54676428 272.98515069 272.43838641
b2 3×3×2 0.86769724 261.50477757 262.37247482
b3 3×3×2 0.15380810 313.65704728 313.81085538
stress 0.1471 0.1445 0.4699 -0.0138 0.0223 -0.0027
In1 -0.01161 -0.05808 -0.02657
In2 0.02729 -0.05212 0.12720
In3 0.04675 0.03593 -0.02674
In4 0.05897 -0.00106 0.12710
I1 0.01633 0.00216 0.01323
I2 0.02744 0.01945 0.03066
I3 -0.00822 -0.02022 -0.00447
I4 0.03351 -0.02804 -0.09094
I5 -0.02434 0.02210 0.09490
I6 0.01636 0.06071 -0.06746
I7 0.00531 -0.01566 0.01327
I8 -0.04709 -0.04155 -0.06726
I9 -0.02966 0.04138 -0.19756
I10 -0.00200 0.01249 0.02313
I11 -0.02980 0.03379 0.05882
I12 0.03972 -0.01617 0.05889
I13 -0.02388 0.01216 0.02173
I14 0.03477 0.01135 0.02254
I15 0.01446 0.01632 -0.00454
I16 -0.00521 -0.03318 0.03075
I17 0.03996 -0.01764 -0.09095
I18 -0.03055 0.01209 0.09492
I19 0.00529 0.01983 -0.01564
I20 0.00526 -0.03630 0.02264
I21 -0.01535 -0.01346 -0.01556
I22 -0.05034 0.00804 -0.19748
I23 -0.01208 -0.00373 0.02317
I24 -0.04349 0.01176 0.05887
I25 0.03211 -0.02839 0.05892
I26 -0.02147 0.01605 0.02172
Ho1 -0.00341 0.01070 -0.01277
Ho2 -0.01112 -0.00173 -0.01276
Ra1 -0.00644 0.00234 -0.02698
Ra2 -0.01133 0.00684 -0.00889
Ra3 -0.01113 0.00708 -0.00891
Ra4 -0.00498 0.00473 -0.02696

strain zz -1%
b1 3×3×2 -0.54493023 272.98515069 272.44022046
b2 3×3×2 0.86645067 261.50477757 262.37122824
b3 3×3×2 0.15440175 313.65704708 313.81144884
stress -0.1526 -0.1491 -0.5113 0.0154 -0.0249 0.0035
In1 0.00871 0.06454 0.02850
In2 -0.02970 0.05619 -0.14595
In3 -0.05381 -0.03619 0.02868
In4 -0.06369 0.00137 -0.14584
I1 -0.01677 -0.00136 -0.01351
I2 -0.02930 -0.01775 -0.03342
I3 0.00931 0.02071 0.00645
I4 -0.03556 0.03144 0.10261
I5 0.02599 -0.02486 -0.10683
I6 -0.01692 -0.06379 0.06803
I7 -0.00623 0.01570 -0.01355
I8 0.04960 0.04342 0.06782
I9 0.03371 -0.04682 0.21686
I10 0.00237 -0.01291 -0.02497
I11 0.03440 -0.03752 -0.06107
I12 -0.04005 0.01568 -0.06080
I13 0.02392 -0.01125 -0.02272
I14 -0.03593 -0.01204 -0.02243
I15 -0.01442 -0.01752 0.00653
I16 0.00286 0.03409 -0.03352
I17 -0.04392 0.01800 0.10262
I18 0.03374 -0.01236 -0.10687
I19 -0.00483 -0.02079 0.01616
I20 -0.00516 0.03764 -0.02253
I21 0.01641 0.01346 0.01608
I22 0.05702 -0.00924 0.21679
I23 0.01264 0.00357 -0.02500
I24 0.04888 -0.01422 -0.06113
I25 -0.03181 0.02891 -0.06084
I26 0.02067 -0.01649 -0.02271
Ho1 0.00032 -0.01272 0.01299
Ho2 0.01156 0.00540 0.01297
Ra1 0.00766 -0.00326 0.03017
Ra2 0.01220 -0.00494 0.01013
Ra3 0.00982 -0.00870 0.01016
Ra4 0.00634 -0.00543 0.03016

strain yz +2%
b1 3×3×2 -0.55099610 272.98515069 272.43415459
b2 3×3×2 0.86935224 261.50477757 262.37412982
b3 3×3×2 0.15509424 313.65704713 313.81214137
stress 0.0275 -0.0726 -0.0358 0.2751 -0.0042 0.0089
In1 0.18166 0.14706 -0.10695
In2 -0.04225 -0.12476 -0.11271
In3 0.17419 0.10684 0.06027
In4 -0.02381 -0.16501 -0.00246
I1 0.05207 0.01510 0.00912
I2 -0.01265 -0.02939 0.03333
I3 0.00135 0.01916 -0.03419
I4 0.00490 -0.04232 -0.04484
I5 -0.00040 0.00137 0.04649
I6 -0.04056 -0.13028 0.12812
I7 0.01800 0.07088 -0.03595
I8 -0.05532 -0.07597 -0.08727
I9 0.02065 -0.03724 0.09227
I10 0.00648 0.01471 0.02873
I11 -0.04807 0.06306 0.06877
I12 -0.04623 0.08025 -0.03162
I13 -0.04447 0.00794 0.01942
I14 0.06105 0.02632 0.03124
I15 -0.00340 0.00540 0.03189
I16 -0.02038 0.00670 -0.06064
I17 0.00349 -0.03389 -0.03652
I18 -0.00288 0.00696 0.01652
I19 -0.04593 -0.09521 0.04968
I20 0.00994 0.11981 -0.07336
I21 -0.06344 -0.06859 -0.04015
I22 0.01271 -0.01778 0.01625
I23 0.02073 -0.01396 -0.00640
I24 -0.03190 0.03403 0.02070
I25 -0.03109 0.04210 -0.06581
I26 -0.04545 0.00549 0.02964
Ho1 -0.00225 0.02580 0.00004
Ho2 -0.00292 0.03362 0.00009
Ra1 -0.02502 0.00743 0.02614
Ra2 0.02700 -0.01911 -0.00371
Ra3 -0.01029 0.03866 0.03125
Ra4 0.00452 -0.02519 0.00264

strain yz -2%
b1 3×3×2 -0.54098813 272.98515069 272.44416256
b2 3×3×2 0.86440579 261.50477757 262.36918337
b3 3×3×2 0.15303407 313.65704725 313.81008132
stress -0.0340 0.0548 0.0225 -0.2737 0.0039 -0.0115
In1 -0.18473 -0.13180 0.10324
In2 0.04228 0.11873 0.11194
In3 -0.17635 -0.11020 -0.06327
In4 0.02484 0.15447 0.00966
I1 -0.05455 -0.01337 -0.00808
I2 0.01324 0.02969 -0.03286
I3 -0.00082 -0.01993 0.03468
I4 -0.00449 0.04301 0.05016
I5 0.00090 -0.00169 -0.04721
I6 0.03722 0.11687 -0.11926
I7 -0.01795 -0.06612 0.03572
I8 0.06160 0.07914 0.09242
I9 -0.01964 0.03661 -0.08955
I10 -0.00513 -0.01872 -0.03074
I11 0.05389 -0.06767 -0.07597
I12 0.04116 -0.07939 0.02502
I13 0.04529 -0.00653 -0.02013
I14 -0.06400 -0.02474 -0.03006
I15 0.00317 -0.00528 -0.03347
I16 0.01889 -0.00718 0.05908
I17 -0.00245 0.03274 0.03822
I18 0.00305 -0.00875 -0.01564
I19 0.04403 0.08838 -0.04985
I20 -0.01030 -0.10873 0.06821
I21 0.06826 0.07131 0.04084
I22 -0.01237 0.01745 -0.01825
I23 -0.01798 0.01267 0.00554
I24 0.03234 -0.03553 -0.02401
I25 0.03120 -0.04021 0.06319
I26 0.04549 -0.00594 -0.03065
Ho1 -0.00159 -0.02678 -0.00455
Ho2 0.00209 -0.02862 -0.00210
Ra1 0.02511 -0.00383 -0.02425
Ra2 -0.02877 0.02051 0.00543
Ra3 0.01047 -0.03950 -0.02724
Ra4 -0.00342 0.02894 0.00383

strain xz +2%
b1 3×3×2 -0.54169083 272.98515069 272.44345985
b2 3×3×2 0.85928373 261.50477757 262.36406131
b3 3×3×2 0.15238867 313.65704717 313.80943584
stress 0.0358 0.0052 0.0380 -0.0048 0.2784 0.0304
In1 -0.06702 0.16044 -0.01289
In2 -0.12495 -0.03936 0.06621
In3 -0.04421 0.19626 0.09029
In4 -0.08900 -0.01991 0.12816
I1 0.03133 0.04433 0.03588
I2 0.02261 -0.00070 0.04888
I3 0.00591 -0.00992 -0.02083
I4 -0.03611 0.00751 0.06614
I5 0.01007 0.00026 -0.04034
I6 -0.02856 -0.03621 0.03926
I7 -0.02278 0.02660 0.00900
I8 -0.07227 -0.05920 -0.09133
I9 -0.03369 0.02184 -0.06442
I10 -0.02382 0.00360 -0.00766
I11 0.07675 -0.04823 -0.06442
I12 0.07586 -0.04814 0.08442
I13 0.05261 -0.04751 -0.04540
I14 0.07401 0.05222 0.06172
I15 0.02059 0.00828 0.02182
I16 -0.01363 -0.03104 -0.00777
I17 -0.04665 -0.00047 0.07428
I18 0.00356 -0.00353 -0.06025
I19 -0.01437 -0.05653 0.02063
I20 -0.01185 0.01859 0.00202
I21 -0.03501 -0.05475 -0.03582
I22 -0.05255 0.01036 -0.10777
I23 0.00663 0.02026 -0.03045
I24 0.11091 -0.03716 -0.09754
I25 0.11237 -0.02218 0.05994
I26 0.05356 -0.04598 -0.03881
Ho1 0.03031 -0.00082 -0.00376
Ho2 0.02736 -0.00102 -0.00577
Ra1 -0.01614 -0.01416 -0.00907
Ra2 0.03168 0.01916 -0.02846
Ra3 -0.02941 -0.00170 -0.00846
Ra4 0.01592 -0.01121 -0.02737

strain xz -2%
b1 3×3×2 -0.54985720 272.98515069 272.43529349
b2 3×3×2 0.87518850 261.50477757 262.37996608
b3 3×3×2 0.15569519 313.65704714 313.81274233
stress -0.0524 -0.0121 -0.0562 0.0034 -0.2782 -0.0293
In1 0.07116 -0.15890 0.02188
In2 0.12827 0.04715 -0.05993
In3 0.03182 -0.20127 -0.08198
In4 0.08787 0.02664 -0.12985
I1 -0.03455 -0.04503 -0.03532
I2 -0.02345 0.00274 -0.05215
I3 -0.00709 0.01052 0.01798
I4 0.03800 -0.00767 -0.06397
I5 -0.00922 -0.00008 0.04148
I6 0.03014 0.03496 -0.03897
I7 0.01927 -0.02666 -0.00717
I8 0.07837 0.06414 0.09530
I9 0.03401 -0.02247 0.06496
I10 0.02755 -0.00540 0.00831
I11 -0.07484 0.04624 0.05694
I12 -0.08091 0.05238 -0.08775
I13 -0.04837 0.04509 0.04130
I14 -0.08224 -0.05583 -0.06551
I15 -0.02049 -0.00774 -0.02259
I16 0.01290 0.03068 0.00656
I17 0.04615 -0.00064 -0.06850
I18 -0.00303 0.00414 0.05980
I19 0.01600 0.05392 -0.02083
I20 0.00906 -0.01875 0.00051
I21 0.03849 0.05642 0.03474
I22 0.05392 -0.01067 0.11305
I23 -0.00188 -0.02098 0.02996
I24 -0.10202 0.03467 0.08617
I25 -0.12154 0.02707 -0.06723
I26 -0.05046 0.04231 0.03502
Ho1 -0.03466 -0.00078 0.00111
Ho2 -0.02785 0.00452 0.00061
Ra1 0.01721 0.01020 0.01477
Ra2 -0.02905 -0.01836 0.03255
Ra3 0.02763 0.00083 0.01027
Ra4 -0.01617 0.00658 0.02850

strain xy +2%
b1 3×3×2 -0.54592101 272.98515069 272.43922968
b2 3×3×2 0.86397969 261.50477757 262.36875727
b3 3×3×2 0.14960255 313.65704714 313.80664969
stress -0.0070 0.0707 -0.0107 0.0100 0.0275 0.3331
In1 0.08031 0.06641 0.15252
In2 -0.07899 0.02073 -0.03653
In3 0.04584 -0.12046 0.17364
In4 -0.11694 -0.03652 -0.01542
I1 0.08512 0.09922 0.04560
I2 0.06576 0.09696 -0.00597
I3 -0.04456 -0.06215 -0.00339
I4 -0.00770 0.03037 0.00903
I5 0.00080 -0.02147 -0.00448
I6 0.04160 0.02078 -0.03521
I7 -0.04256 -0.01508 0.01995
I8 -0.04190 -0.06652 -0.05419
I9 0.01406 -0.00040 0.02596
I10 0.07134 -0.05284 0.00827
I11 -0.02478 0.01706 -0.05286
I12 -0.10930 0.08711 -0.05234
I13 0.04781 -0.02679 -0.04520
I14 0.05637 0.05538 0.05344
I15 0.06489 0.07855 0.00016
I16 -0.08343 -0.10429 -0.02136
I17 -0.00155 0.01406 0.00557
I18 -0.00536 -0.01343 -0.00874
I19 0.07695 0.09627 -0.04322
I20 -0.03023 0.02702 0.01149
I21 -0.07815 -0.12887 -0.05231
I22 0.00793 -0.01950 0.01468
I23 0.08053 -0.09816 0.02273
I24 -0.05080 0.04329 -0.03860
I25 -0.09387 0.04011 -0.02696
I26 0.04341 -0.06654 -0.04742
Ho1 -0.01747 -0.02693 0.00003
Ho2 0.00803 0.05444 0.00064
Ra1 0.00483 0.00675 -0.01600
Ra2 0.01164 -0.01126 0.02202
Ra3 0.01447 0.01091 -0.00468
Ra4 0.00591 0.00576 -0.00082

strain xy -2%
b1 3×3×2 -0.54557258 272.98515069 272.43957811
b2 3×3×2 0.87008713 261.50477757 262.37486471
b3 3×3×2 0.15868138 313.65704714 313.81572853
stress -0.0178 -0.0943 0.0017 -0.0104 -0.0322 -0.3361
In1 -0.08887 -0.07397 -0.15461
In2 0.08218 -0.01764 0.04441
In3 -0.04219 0.11770 -0.17468
In4 0.12507 0.04505 0.02346
I1 -0.09842 -0.10259 -0.04803
I2 -0.06882 -0.10490 0.00843
I3 0.04829 0.06889 0.00237
I4 0.00683 -0.03026 -0.00811
I5 -0.00066 0.02105 0.00510
I6 -0.03744 -0.02310 0.03391
I7 0.04089 0.01512 -0.01810
I8 0.04879 0.06719 0.05849
I9 -0.01200 -0.00001 -0.02656
I10 -0.06375 0.05086 -0.00632
I11 0.02163 -0.01625 0.04744
I12 0.10227 -0.07966 0.04671
I13 -0.04397 0.02467 0.04320
I14 -0.06367 -0.05700 -0.05554
I15 -0.07272 -0.08811 -0.00184
I16 0.09047 0.11541 0.02374
I17 0.00118 -0.01528 -0.00416
I18 0.00755 0.01383 0.00987
I19 -0.07887 -0.10524 0.04578
I20 0.02862 -0.02653 -0.01035
I21 0.08866 0.13846 0.05638
I22 -0.00418 0.01913 -0.01546
I23 -0.06877 0.08954 -0.02039
I24 0.04535 -0.03752 0.03387
I25 0.09007 -0.03886 0.02430
I26 -0.03739 0.06611 0.04470
Ho1 0.01443 0.02794 -0.00291
Ho2 -0.01178 -0.05041 -0.00360
Ra1 -0.00489 -0.00858 0.01421
Ra2 -0.01622 0.01519 -0.02085
Ra3 -0.01629 -0.01662 0.00401
Ra4 -0.01140 -0.00361 0.00117
```

A change of one cycle is a polarisation of one electron's charge times that vector over the volume. For the strain xz the phases change by 0.00817, -0.01590, -0.00331 over 4%. Multiplying by the unstrained vectors, dividing by 1675.95 Å³ and by the strain, and taking 1 e/Å² as 16.022 C/m² gives 0.045, -0.036, -0.012 C/m² along x, y and z. Here and below a 3×6 matrix has the polarisation along x, y and z as rows and the strains xx, yy, zz, yz, xz and xy as columns. With the atoms held, and averaged over the symmetry, the piezoelectric tensor e in C/m² is:

```
-0.004   0.004  -0.011  -0.036   0.045   0.018
 0.011  -0.012   0.007   0.010  -0.036  -0.007
 0.026  -0.005  -0.004   0.007  -0.012  -0.032
```

Real atoms don't stay put. The strain's forces on them, Λ, shift them by Φ⁻¹Λ, where Φ is the force constants, and the Born charges turn those shifts into a polarisation. The shifts, in Å for a strain of 1, are the following for one atom of each site, along x, y and z:

| Site | xx | yy | zz | yz | xz | xy |
| --- | --- | --- | --- | --- | --- | --- |
| In1 | -1.24 0.12 0.55 | 1.56 0.31 2.27 | 0.52 0.38 -1.33 | -0.07 0.06 -0.43 | 0.50 1.23 -0.83 | -0.84 1.34 0.46 |
| In2 | 0.78 -0.10 -1.17 | 1.34 -0.94 -1.11 | 1.61 0.29 -1.24 | 0.47 -1.71 0.15 | -0.93 0.73 0.08 | 0.98 -0.16 1.06 |
| I1 | 3.57 0.16 -4.05 | 0.30 0.28 1.02 | -0.01 -1.34 0.10 | 0.22 0.39 -0.54 | -1.92 0.27 0.93 | 0.88 2.33 -1.17 |
| I2 | -3.32 2.29 3.53 | -0.15 3.25 -2.59 | -0.36 0.71 5.27 | -0.41 0.03 0.83 | 0.17 0.16 3.40 | -1.53 3.00 0.88 |
| I3 | 1.21 -0.88 -1.51 | 1.80 -1.85 -0.46 | 0.83 -1.09 -1.46 | -0.53 0.30 -0.99 | 2.00 -1.06 -1.20 | 0.65 -0.80 -1.79 |
| I4 | 2.10 2.10 1.31 | 1.33 -2.17 -0.29 | 1.39 1.62 -0.97 | 0.19 -1.43 -0.05 | -0.46 1.32 0.45 | 0.08 2.40 -0.58 |
| I5 | -4.11 0.12 0.74 | -1.63 2.03 -1.28 | -3.55 -2.25 3.23 | -0.48 0.94 0.33 | 0.61 -1.48 0.12 | -0.18 -0.67 -0.14 |
| I6 | -0.88 -0.10 0.18 | 0.39 0.86 0.47 | 0.08 0.20 -3.28 | -0.71 -0.41 0.63 | -0.40 0.35 -1.50 | 0.17 -1.56 -3.02 |
| I9 | -2.73 -0.20 -0.65 | 1.58 3.83 -0.19 | 0.35 1.00 -3.31 | -0.36 -1.27 0.97 | -0.71 -0.14 -0.59 | 3.40 0.17 0.95 |
| I10 | -4.26 -1.66 -1.19 | 0.63 1.37 -0.83 | -0.09 0.15 2.54 | 0.20 0.74 -0.05 | 0.08 -0.34 0.72 | -0.32 -1.38 0.35 |
| I11 | 1.37 2.30 1.66 | 0.92 2.58 1.37 | 0.20 1.26 0.08 | -0.53 0.60 0.44 | 2.03 0.27 -0.82 | 0.62 4.36 -1.34 |
| I12 | 1.40 -2.60 1.65 | -2.69 -1.66 1.26 | -1.17 -0.77 1.07 | 0.31 1.82 1.24 | 0.88 -0.35 0.38 | -3.15 -0.94 2.27 |
| I13 | -0.80 0.31 -0.44 | 1.12 0.39 -0.95 | 0.97 0.12 -0.38 | 0.17 -1.59 0.92 | -0.30 0.88 -1.15 | 0.75 0.21 -1.06 |
| I14 | 3.45 -0.22 -2.05 | 0.96 -3.86 2.91 | 1.15 0.84 0.18 | 0.32 0.04 -0.03 | -0.23 0.89 0.73 | 1.15 -0.46 2.57 |
| I19 | 1.76 -0.80 1.75 | -1.48 2.73 1.38 | -0.85 -0.01 -1.28 | -0.21 0.36 0.89 | -0.73 -0.54 0.32 | 1.71 -0.82 1.21 |
| Ho1 | -1.43 0.81 1.32 | 0.69 0.76 -0.75 | -0.19 -0.22 1.31 | -0.19 0.21 0.13 | 0.57 -0.38 0.47 | -0.15 0.90 -0.40 |
| Ra1 | 1.00 -0.61 -2.45 | 0.65 -0.39 0.30 | 0.23 2.00 -1.90 | -0.55 0.40 -0.32 | -0.04 0.53 -0.45 | 0.22 -0.02 -0.74 |
| Ra2 | -0.95 1.04 1.32 | 1.00 -1.15 -3.05 | 1.64 1.52 1.37 | 0.63 -1.85 -0.16 | 1.25 1.52 1.43 | -0.86 1.38 0.73 |

They add this to e, in C/m²:

```
 0.098   0.060   0.076   0.076  -0.106  -0.022
-0.046  -0.052  -0.047  -0.031   0.076   0.021
-0.090  -0.047  -0.137  -0.030   0.049   0.044
```

So the whole tensor is:

```
 0.094   0.064   0.064   0.040  -0.061  -0.004
-0.035  -0.064  -0.040  -0.021   0.040   0.014
-0.064  -0.052  -0.141  -0.023   0.037   0.013
```

Its largest entry has a size of 0.14 ± 0.01 C/m². Worked out again, it changes by 0.001 with every frequency raised by 0.14%, as the tests moved the first frozen mode, with its noise added in quadrature; by 0.005 with the Born charges raised by the program's estimate of their error. In quadrature those give 0.005.

The same shifts lower the elastic constants by ΛᵀΦ⁻¹Λ/V, from a mean of 46.7 GPa for C₁₁, C₂₂ and C₃₃ with the atoms held to 15.6. At zero field, in GPa, they are:

```
13.5   7.3   6.3   0.0   0.3   1.6
 7.3  16.1   5.8  -0.6   0.6   1.1
 6.3   5.8  17.2  -1.4   2.2  -0.6
 0.0  -0.6  -1.4   4.5   0.1  -0.3
 0.3   0.6   2.2   0.1   4.4   0.6
 1.6   1.1  -0.6  -0.3   0.6   3.4
```

The response to a stress is d = e C⁻¹, in pC/N:

```
  4.13    1.40    4.87   11.14  -17.39    1.40
  0.51   -3.95   -3.03   -6.37   11.14    2.18
  0.41   -0.34  -10.81   -8.94   14.38   -1.50
```

Over all directions, the largest longitudinal coefficient, the charge on two faces for a force across them, is 21.7 ± 1.1 pC/N, along (0.52, -0.33, -0.79). Worked out again, it changes by 0.28 with every frequency raised by 0.14%, as the tests moved the first frozen mode, with its noise added in quadrature; by 1.01 with the Born charges raised by the program's estimate of their error. In quadrature those give 1.05. The strained cells' mesh, cutoff and step weren't tested, and aren't in these error bars. In Kelvin's form, which doubles the shear constants, the lowest eigenvalue of the elastic constants is 4.1 GPa.

The log of the vibrations tells of the 4f electrons.

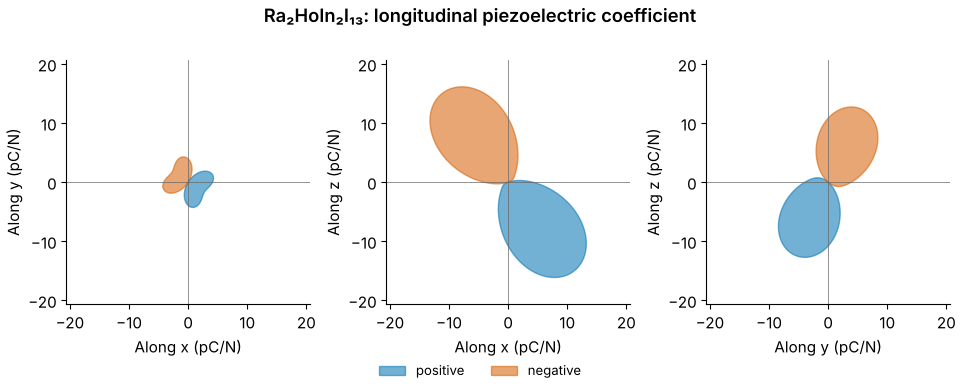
The longitudinal piezoelectric coefficient of polymorph S1 of Ra2HoIn2I13 in the three Cartesian planes. The distance from the centre is its size along that direction, and the colour its sign. A plane that looks empty has almost none.

## Polarisation

The point group m is polar. A polarisation has a meaning only against a non-polar reference, and the nearest centrosymmetric arrangement that was found in this cell needs an atom to move by 1.05 Å, so none is given.

## Second harmonics

The second-harmonic coefficients weren't calculated, since third-order perturbation theory was stopped at the time limit that had been set for it.

The error bars are numerical, and rounded up. They leave out the functional's own error, which is usually the larger, and all effects of temperature.

```
Our DFT code, r²SCAN+rVV10, the stress and forces of a strained cell: 36 atoms (Cc at rest), 3×3×2 k-points, 500 eV, 48 s (median of 12 runs) on one NVIDIA H100 GPU
```

## Limits

All values are at 0 K, for a single domain.
